# Thermoelectric transport: FrMnCl3, polymorph S34

The bands are VASP's, in r²SCAN, with a Hubbard U where the polymorph has one.

The nominal charges in FrMnCl3 are Fr +1, Mn +2 and Cl -1.

## Thermoelectric transport in FrMnCl3 (S34)

The values are those of state S34, which stands for the polymorph. The bands, and any rates of scattering, are those of the calculation of the carriers.

### From the bands alone

The Seebeck coefficient S is the mean entropy that a carrier takes with it, over its charge. It depends on how the time between collisions changes with energy, and not on its size, so with few carriers, all of one kind, the bands nearly settle it. Rigid bands are filled to each doping. Two simple models show how much it hangs on the scattering: one time for all carriers, and a rate in proportion to the density of states, as sound waves give. σ/τ is the conductivity for each second of that one time. A mean S is tr(σS)/tr σ, in which each direction counts by its conductivity, so off-diagonal terms can put it outside the three entries shown. The second model's rate can turn the sign of S, which is that model's doing and no prediction. Where heat excites about as many carriers as the doping gives, electrons and holes cancel in S, which then hangs on the gap and on the ratio of their times.

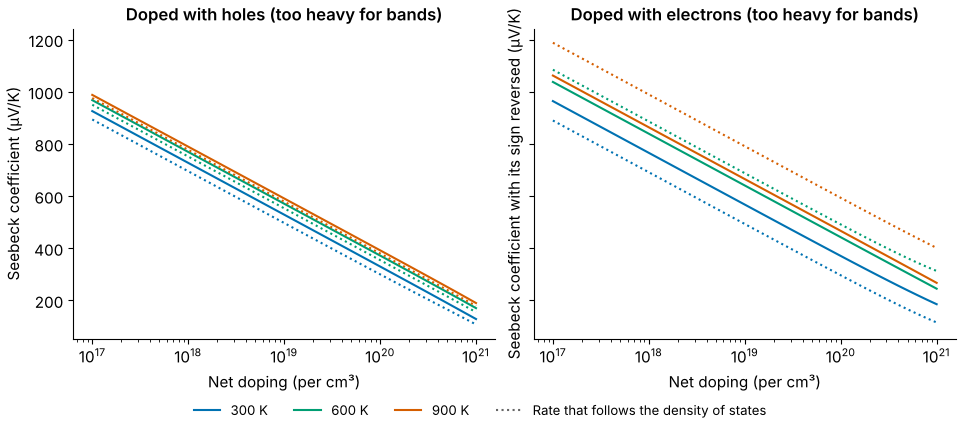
The Seebeck coefficient of FrMnCl3 (S34) from its bands alone, for grains side by side. Solid lines give every carrier the same time between collisions, and dotted ones a rate of scattering in proportion to the density of states. Where the carriers are too heavy for bands, the values are only formal.

With holes, which are too heavy for band transport, so that these are formal values, BoltzTraP2's sums give the following, with S in μV/K:

| T (K) | Net doping per cm³ | Fermi level into the band (eV) | S xx | S yy | S zz | Mean S | Mean S in the second model | σ/τ (S/(m s)) |
| --- | --- | --- | --- | --- | --- | --- | --- | --- |
| 300 | 10¹⁷ | −0.221 | +937 | +939 | +909 | +926 | +894 | 6.08×10¹⁴ |
| 300 | 3×10¹⁷ | −0.193 | +843 | +845 | +814 | +831 | +799 | 1.82×10¹⁵ |
| 300 | 10¹⁸ | −0.161 | +739 | +741 | +710 | +727 | +695 | 6.08×10¹⁵ |
| 300 | 3×10¹⁸ | −0.133 | +644 | +646 | +616 | +633 | +601 | 1.82×10¹⁶ |
| 300 | 10¹⁹ | −0.102 | +541 | +542 | +512 | +529 | +497 | 6.08×10¹⁶ |
| 300 | 3×10¹⁹ | −0.073 | +446 | +448 | +417 | +434 | +403 | 1.82×10¹⁷ |
| 300 | 10²⁰ | −0.041 | +342 | +344 | +313 | +330 | +300 | 6.03×10¹⁷ |
| 300 | 3×10²⁰ | −0.009 | +247 | +248 | +217 | +235 | +208 | 1.77×10¹⁸ |
| 300 | 10²¹ | +0.033 | +141 | +143 | +108 | +129 | +108 | 5.36×10¹⁸ |
| 600 | 10¹⁷ | −0.496 | +978 | +979 | +949 | +968 | +950 | 4.02×10¹⁴ |
| 600 | 3×10¹⁷ | −0.439 | +883 | +885 | +855 | +873 | +855 | 1.20×10¹⁵ |
| 600 | 10¹⁸ | −0.377 | +779 | +781 | +751 | +769 | +752 | 4.02×10¹⁵ |
| 600 | 3×10¹⁸ | −0.320 | +685 | +686 | +656 | +675 | +657 | 1.20×10¹⁶ |
| 600 | 10¹⁹ | −0.258 | +581 | +582 | +553 | +571 | +553 | 4.01×10¹⁶ |
| 600 | 3×10¹⁹ | −0.201 | +486 | +488 | +458 | +476 | +459 | 1.20×10¹⁷ |
| 600 | 10²⁰ | −0.138 | +382 | +384 | +354 | +372 | +355 | 3.97×10¹⁷ |
| 600 | 3×10²⁰ | −0.078 | +287 | +288 | +258 | +277 | +260 | 1.16×10¹⁸ |
| 600 | 10²¹ | −0.007 | +181 | +182 | +151 | +171 | +155 | 3.52×10¹⁸ |
| 900 | 10¹⁷ | −0.787 | +997 | +998 | +970 | +988 | +976 | 2.82×10¹⁴ |
| 900 | 3×10¹⁷ | −0.701 | +902 | +903 | +875 | +893 | +881 | 8.47×10¹⁴ |
| 900 | 10¹⁸ | −0.608 | +798 | +799 | +772 | +789 | +777 | 2.82×10¹⁵ |
| 900 | 3×10¹⁸ | −0.523 | +703 | +704 | +677 | +695 | +683 | 8.47×10¹⁵ |
| 900 | 10¹⁹ | −0.429 | +600 | +601 | +573 | +591 | +579 | 2.82×10¹⁶ |
| 900 | 3×10¹⁹ | −0.344 | +505 | +506 | +478 | +496 | +484 | 8.44×10¹⁶ |
| 900 | 10²⁰ | −0.250 | +401 | +402 | +374 | +392 | +380 | 2.79×10¹⁷ |
| 900 | 3×10²⁰ | −0.162 | +305 | +306 | +279 | +297 | +285 | 8.19×10¹⁷ |
| 900 | 10²¹ | −0.060 | +199 | +200 | +171 | +190 | +179 | 2.52×10¹⁸ |

With four different tenths of the k-points left out of the fit, the mean S at 300 K and 10¹⁹ holes per cm³ is +527.9, +528.2, +528.3 and +528.3.

With electrons, which are too heavy for band transport, so that these are formal values, BoltzTraP2's sums give the following, with S in μV/K:

| T (K) | Net doping per cm³ | Fermi level into the band (eV) | S xx | S yy | S zz | Mean S | Mean S in the second model | σ/τ (S/(m s)) |
| --- | --- | --- | --- | --- | --- | --- | --- | --- |
| 300 | 10¹⁷ | −0.236 | −957 | −957 | −1116 | −964 | −890 | 1.95×10¹⁴ |
| 300 | 3×10¹⁷ | −0.208 | −863 | −863 | −1021 | −869 | −795 | 5.86×10¹⁴ |
| 300 | 10¹⁸ | −0.177 | −759 | −759 | −917 | −766 | −691 | 1.95×10¹⁵ |
| 300 | 3×10¹⁸ | −0.148 | −664 | −664 | −822 | −671 | −597 | 5.86×10¹⁵ |
| 300 | 10¹⁹ | −0.117 | −561 | −561 | −719 | −567 | −493 | 1.95×10¹⁶ |
| 300 | 3×10¹⁹ | −0.089 | −466 | −466 | −624 | −473 | −399 | 5.82×10¹⁶ |
| 300 | 10²⁰ | −0.057 | −364 | −364 | −520 | −371 | −297 | 1.91×10¹⁷ |
| 300 | 3×10²⁰ | −0.027 | −272 | −272 | −424 | −279 | −206 | 5.49×10¹⁷ |
| 300 | 10²¹ | +0.008 | −177 | −178 | −315 | −186 | −116 | 1.61×10¹⁸ |
| 600 | 10¹⁷ | −0.537 | −1030 | −1030 | −1105 | −1038 | −1084 | 1.04×10¹⁴ |
| 600 | 3×10¹⁷ | −0.480 | −935 | −936 | −1010 | −943 | −990 | 3.13×10¹⁴ |
| 600 | 10¹⁸ | −0.417 | −832 | −832 | −907 | −839 | −886 | 1.04×10¹⁵ |
| 600 | 3×10¹⁸ | −0.361 | −737 | −737 | −812 | −744 | −791 | 3.13×10¹⁵ |
| 600 | 10¹⁹ | −0.298 | −633 | −633 | −708 | −641 | −688 | 1.04×10¹⁶ |
| 600 | 3×10¹⁹ | −0.241 | −538 | −539 | −613 | −546 | −594 | 3.12×10¹⁶ |
| 600 | 10²⁰ | −0.179 | −435 | −435 | −509 | −442 | −491 | 1.04×10¹⁷ |
| 600 | 3×10²⁰ | −0.121 | −340 | −341 | −414 | −348 | −401 | 3.06×10¹⁷ |
| 600 | 10²¹ | −0.056 | −237 | −238 | −307 | −245 | −313 | 9.68×10¹⁷ |
| 900 | 10¹⁷ | −0.847 | −1055 | −1055 | −1111 | −1062 | −1188 | 7.49×10¹³ |
| 900 | 3×10¹⁷ | −0.762 | −960 | −960 | −1017 | −967 | −1093 | 2.25×10¹⁴ |
| 900 | 10¹⁸ | −0.669 | −856 | −856 | −913 | −864 | −989 | 7.49×10¹⁴ |
| 900 | 3×10¹⁸ | −0.583 | −762 | −762 | −818 | −769 | −895 | 2.25×10¹⁵ |
| 900 | 10¹⁹ | −0.490 | −658 | −658 | −714 | −665 | −791 | 7.48×10¹⁵ |
| 900 | 3×10¹⁹ | −0.405 | −563 | −563 | −620 | −571 | −697 | 2.24×10¹⁶ |
| 900 | 10²⁰ | −0.311 | −459 | −460 | −516 | −467 | −593 | 7.45×10¹⁶ |
| 900 | 3×10²⁰ | −0.225 | −364 | −365 | −420 | −372 | −500 | 2.21×10¹⁷ |
| 900 | 10²¹ | −0.128 | −260 | −260 | −315 | −267 | −401 | 7.11×10¹⁷ |

With four different tenths of the k-points left out of the fit, the mean S at 300 K and 10¹⁹ electrons per cm³ is −567.0, −567.5, −567.7 and −566.7.

### Limits

The error bar on a Seebeck coefficient from the bands alone is its largest change when a tenth of the k-points is left out of the fit. That covers the sampling alone, and not the functional or the model. Two of the holes' bands meet within 0.1 eV of the edge. The series rounds such a crossing, which can move the mass by more than its error bar. Two of the electrons' bands meet within 0.1 eV of the edge. The series rounds such a crossing, which can move the mass by more than its error bar. U − J is 1.6 eV on Mn d, as fixed by matching HSE06's moment in this compound. The moments were started opposed, as in the lowest of the calculated orders, and the cell ended with 0.0 μB. That state is kept at every temperature. Any open shell's filling is the one in which the run settled, and wasn't compared with others. No power factor is given. Moments that heat has disordered would scatter the carriers and change their bands, which this calculation leaves out. The holes are so heavy that they may hop, and the Seebeck coefficient of a band then doesn't apply. The electrons are so heavy that they may hop, and the Seebeck coefficient of a band then doesn't apply. The bands are taken as rigid, and as they are at 0 K. Whether the crystal can be doped so far, or survives these temperatures, isn't decided here.
